# The electronic structure of ZnCr2CuI2Br8, state by state (part 1 of 3)

The nominal charges in ZnCr2CuI2Br8 are Zn +2, Cr +3, Cu +2, I -1 and Br -1. A search with a learned interatomic potential found its low states, of which a few were chosen to stand for the rest. The states were relaxed in DFT (VASP 6.6.1, r²SCAN+rVV10, PAW, a cutoff of 600 eV, no spin-orbit coupling and no U), keeping their symmetry. They were picked by the potential's energies, as the lowest states of the close polymorphs and of some unlike ones, with samples of the orderings, so some low states are left out. The relaxations used a coarser k-mesh than the final energies and bands. Spins started parallel, so other magnetic orders weren't tried here. A structure is given by its space group, its conventional cell in Å and degrees, and one atom of each site, with its Wyckoff position and fractional coordinates. Wave vectors and meshes refer to the primitive cell that was calculated, which isn't always the one printed. An atom's neighbours are those within 1.2 times the distance of its nearest, with each distance scaled by the two atoms' covalent radii, and any within the sum of those radii.

F1-1, one ordering of polymorph F1, has 14 atoms in the cell that was calculated.
Its relaxation, from the learned potential's structure, with the volume in Å³/atom, the pressure in GPa, the largest force in eV/Å and the energy in meV/atom above the last step's:
27.706 +0.68 0.124 +1.17
28.264 +0.37 0.123 +0.67
28.240 +0.02 0.016 +0.01
28.201 +0.01 0.004 0.00
28.038 +0.13 0.021 +0.07
28.149 +0.07 0.005 0.00
Relaxed:
P1; a 6.566, b 7.362, c 8.898, α 76.8, β 73.6, γ 75.8
Zn 0.575 0.108 0.168
Cr 0.636 0.543 0.218
Cr 0.842 0.826 0.826
Cu 0.451 0.733 0.604
I 0.151 0.531 0.728
I 0.162 0.021 0.707
Br 0.891 0.236 0.160
Br 0.562 0.624 0.944
Br 0.742 0.907 0.562
Br 0.710 0.466 0.488
Br 0.330 0.365 0.304
Br 0.580 0.128 0.894
Br 0.927 0.738 0.100
Br 0.375 0.845 0.296
Zn has 4 Br at 2.40–2.48 Å; Cr has 6 I/Br at 2.49–2.70 Å; Cu has 5 I/Br at 2.45–2.83 Å.
By those neighbours, no two Zn share an anion; the Cr polyhedra share edges with one another and form isolated groups; no two Cu share an anion. All the bonds between cations and anions together form a three-dimensional network.

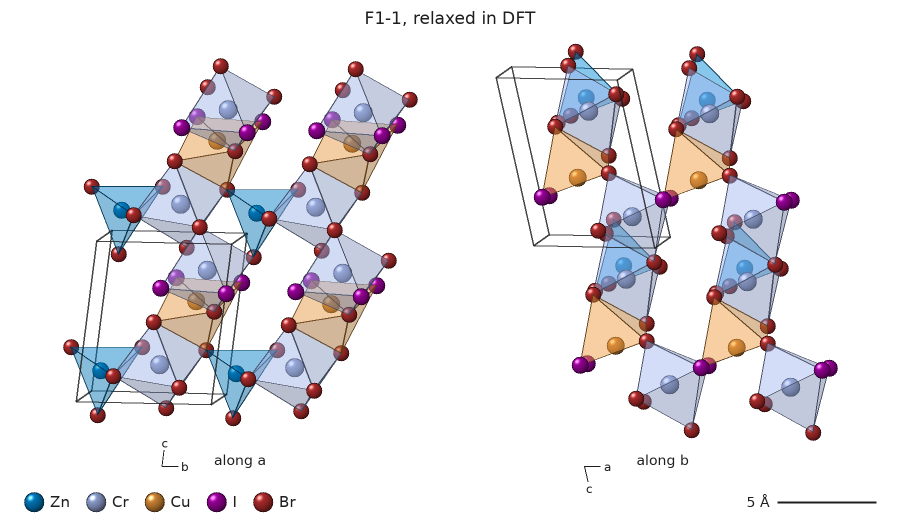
F1-1, relaxed in DFT, seen along a (left) and along b (right), with its conventional cell outlined. Polyhedra are drawn round Zn, Cr and Cu.

Volume 28.15 Å³/atom. Energy +4.3 meV/atom above DFT's lowest, where the learned potential had +4.0 above its own lowest of these.
On the final k-mesh, 6×5×4, the largest force is 0.003 eV/Å.
The gap is 0.21 eV, and the smallest direct one 1.02 eV.
The valence top lies at Z in the up spin, and is 46% I p, 24% Cu d, 22% Br p and 7% Cr d. Its inverse masses along x, y and z are 0.30, 2.03 and 0.02 per electron mass.
The conduction bottom lies at T in the down spin, and is 56% Cu d, 22% I p and 17% Br p. Its inverse masses along x, y and z are 0.22, 1.43 and 0.38 per electron mass.
The net moment's size is 7.00 μB for the 14 atoms, with Cr 2.78 to 2.79, Cu 0.39, Br -0.05 to 0.06 and I 0.08 to 0.11 in the atoms' spheres.
The relaxation and the bands in r²SCAN+rVV10 took 5589 s on 16 CPU cores (AMD EPYC).
The bands nearest the valence top, in eV from it, for the up spin:
Γ: -1.37 -1.33 -1.05 -1.03 -0.92 -0.92 -0.83 -0.06 1.06 1.27 1.33 1.62 3.25 4.14 5.55 5.73
X: -1.42 -1.26 -1.21 -0.99 -0.94 -0.82 -0.75 -0.07 1.23 1.31 1.41 1.67 3.52 4.47 5.25 5.57
Y: -1.50 -1.43 -1.22 -1.22 -1.06 -0.94 -0.75 -0.41 1.14 1.22 1.40 1.45 3.93 4.94 5.70 5.98
Z: -1.49 -1.41 -1.24 -1.15 -0.96 -0.83 -0.75 0.00 1.23 1.33 1.37 1.81 3.54 4.48 5.32 5.67
R: -1.49 -1.33 -1.25 -1.20 -1.13 -0.88 -0.81 -0.56 1.04 1.28 1.33 1.52 3.91 4.85 5.80 5.96
T: -1.42 -1.35 -1.29 -1.23 -1.07 -0.91 -0.86 -0.63 0.97 1.18 1.26 1.37 3.87 4.94 5.86 6.25
U: -1.44 -1.27 -1.20 -1.16 -0.92 -0.85 -0.80 0.00 1.22 1.35 1.41 1.77 3.39 4.21 5.39 5.84
V: -1.40 -1.35 -1.22 -1.15 -1.01 -0.86 -0.83 -0.49 1.10 1.34 1.39 1.49 4.00 5.05 5.72 5.93
0.25 of the way from Γ to X: -1.39 -1.29 -1.07 -1.03 -0.93 -0.91 -0.82 -0.06 1.08 1.28 1.33 1.63 3.29 4.18 5.53 5.70
0.5 of the way from Γ to X: -1.41 -1.26 -1.14 -1.01 -0.93 -0.88 -0.80 -0.06 1.14 1.30 1.36 1.64 3.39 4.30 5.44 5.67
0.75 of the way from Γ to X: -1.42 -1.27 -1.19 -1.00 -0.94 -0.83 -0.77 -0.06 1.21 1.31 1.39 1.66 3.48 4.42 5.30 5.62
0.25 of the way from Y to Γ: -1.50 -1.43 -1.22 -1.17 -1.05 -0.93 -0.77 -0.38 1.15 1.20 1.40 1.46 3.82 4.79 5.74 5.91
0.5 of the way from Y to Γ: -1.47 -1.40 -1.19 -1.08 -1.04 -0.91 -0.81 -0.28 1.14 1.22 1.36 1.51 3.58 4.49 5.69 5.84
0.75 of the way from Y to Γ: -1.39 -1.35 -1.09 -1.04 -0.96 -0.91 -0.84 -0.13 1.08 1.27 1.32 1.58 3.35 4.24 5.59 5.78
0.25 of the way from Γ to Z: -1.35 -1.34 -1.12 -1.05 -0.93 -0.90 -0.83 -0.05 1.08 1.28 1.33 1.65 3.32 4.22 5.58 5.67
0.5 of the way from Γ to Z: -1.39 -1.35 -1.23 -1.08 -0.94 -0.87 -0.81 -0.04 1.14 1.30 1.35 1.70 3.43 4.39 5.48 5.67
0.75 of the way from Γ to Z: -1.43 -1.39 -1.24 -1.13 -0.95 -0.85 -0.77 -0.01 1.20 1.32 1.36 1.77 3.51 4.47 5.37 5.67
0.25 of the way from R to Γ: -1.44 -1.31 -1.25 -1.16 -1.11 -0.88 -0.83 -0.49 1.07 1.31 1.32 1.49 3.84 4.76 5.78 5.92
0.5 of the way from R to Γ: -1.42 -1.31 -1.25 -1.08 -1.02 -0.88 -0.87 -0.33 1.14 1.26 1.37 1.47 3.65 4.54 5.67 5.83
0.75 of the way from R to Γ: -1.41 -1.32 -1.13 -1.03 -0.94 -0.91 -0.88 -0.14 1.11 1.27 1.33 1.56 3.39 4.27 5.59 5.71
0.25 of the way from Γ to T: -1.41 -1.34 -1.16 -1.05 -0.94 -0.90 -0.87 -0.14 1.07 1.25 1.32 1.58 3.40 4.28 5.64 5.77
0.5 of the way from Γ to T: -1.43 -1.39 -1.28 -1.11 -1.01 -0.91 -0.85 -0.33 1.09 1.20 1.30 1.48 3.65 4.60 5.83 5.89
0.75 of the way from Γ to T: -1.43 -1.35 -1.29 -1.19 -1.06 -0.91 -0.85 -0.53 1.02 1.21 1.25 1.40 3.82 4.85 5.86 6.12
0.25 of the way from U to Γ: -1.41 -1.31 -1.20 -1.13 -0.92 -0.87 -0.80 -0.02 1.23 1.34 1.40 1.74 3.41 4.25 5.31 5.74
0.5 of the way from U to Γ: -1.42 -1.31 -1.16 -1.10 -0.93 -0.91 -0.81 -0.04 1.21 1.32 1.37 1.69 3.40 4.29 5.32 5.59
0.75 of the way from U to Γ: -1.39 -1.30 -1.09 -1.06 -0.94 -0.92 -0.82 -0.05 1.11 1.29 1.34 1.64 3.31 4.21 5.48 5.61
0.25 of the way from Γ to V: -1.39 -1.32 -1.09 -1.05 -0.93 -0.90 -0.84 -0.13 1.10 1.28 1.32 1.58 3.38 4.28 5.64 5.74
0.5 of the way from Γ to V: -1.44 -1.30 -1.19 -1.11 -0.96 -0.89 -0.80 -0.30 1.19 1.23 1.39 1.48 3.67 4.61 5.63 5.84
0.75 of the way from Γ to V: -1.44 -1.31 -1.20 -1.16 -1.00 -0.88 -0.79 -0.44 1.13 1.33 1.39 1.47 3.91 4.92 5.64 5.92
The bands nearest the valence top, in eV from it, for the down spin:
Γ: -1.66 -1.58 -1.34 -1.18 -1.05 -0.99 -0.83 -0.70 0.72 2.01 2.28 2.34 2.48 2.54 2.65 2.66
X: -1.70 -1.67 -1.43 -1.25 -1.15 -0.97 -0.79 -0.69 0.70 2.02 2.32 2.44 2.52 2.57 2.67 2.75
Y: -1.89 -1.77 -1.67 -1.47 -1.33 -1.02 -0.95 -0.85 0.39 2.31 2.40 2.44 2.52 2.58 2.61 2.69
Z: -1.63 -1.52 -1.46 -1.36 -1.20 -1.09 -0.98 -0.72 0.74 1.98 2.29 2.43 2.48 2.58 2.66 2.72
R: -1.90 -1.67 -1.58 -1.51 -1.37 -1.13 -0.94 -0.73 0.30 2.28 2.34 2.42 2.48 2.58 2.62 2.74
T: -1.84 -1.71 -1.67 -1.48 -1.44 -1.24 -1.06 -0.87 0.21 2.22 2.33 2.41 2.45 2.55 2.59 2.64
U: -1.76 -1.59 -1.48 -1.29 -1.09 -1.00 -0.93 -0.76 0.76 1.96 2.23 2.39 2.57 2.60 2.61 2.71
V: -1.79 -1.75 -1.58 -1.41 -1.17 -1.09 -0.99 -0.77 0.32 2.26 2.38 2.44 2.50 2.58 2.65 2.73
0.25 of the way from Γ to X: -1.66 -1.56 -1.33 -1.21 -1.05 -1.02 -0.83 -0.70 0.72 2.02 2.28 2.35 2.50 2.54 2.64 2.66
0.5 of the way from Γ to X: -1.67 -1.53 -1.41 -1.24 -1.09 -1.00 -0.81 -0.72 0.71 2.02 2.29 2.39 2.53 2.56 2.64 2.69
0.75 of the way from Γ to X: -1.69 -1.62 -1.44 -1.24 -1.14 -0.98 -0.79 -0.70 0.70 2.02 2.31 2.42 2.53 2.57 2.66 2.73
0.25 of the way from Y to Γ: -1.85 -1.69 -1.64 -1.42 -1.33 -1.02 -0.95 -0.84 0.42 2.30 2.38 2.40 2.53 2.58 2.61 2.69
0.5 of the way from Y to Γ: -1.79 -1.62 -1.41 -1.32 -1.25 -1.01 -0.94 -0.82 0.52 2.23 2.32 2.36 2.52 2.58 2.62 2.69
0.75 of the way from Y to Γ: -1.71 -1.58 -1.35 -1.24 -1.06 -0.99 -0.86 -0.78 0.65 2.09 2.29 2.34 2.50 2.55 2.64 2.67
0.25 of the way from Γ to Z: -1.68 -1.59 -1.38 -1.21 -1.10 -1.01 -0.84 -0.72 0.72 2.01 2.28 2.35 2.49 2.55 2.64 2.67
0.5 of the way from Γ to Z: -1.72 -1.56 -1.43 -1.39 -1.13 -1.03 -0.85 -0.77 0.72 2.00 2.29 2.38 2.50 2.58 2.64 2.69
0.75 of the way from Γ to Z: -1.68 -1.52 -1.45 -1.41 -1.13 -1.08 -0.94 -0.74 0.73 1.98 2.29 2.41 2.49 2.58 2.66 2.71
0.25 of the way from R to Γ: -1.82 -1.69 -1.56 -1.47 -1.32 -1.11 -0.95 -0.74 0.35 2.25 2.35 2.39 2.47 2.60 2.64 2.74
0.5 of the way from R to Γ: -1.72 -1.63 -1.52 -1.36 -1.19 -1.06 -0.95 -0.78 0.48 2.20 2.29 2.38 2.51 2.60 2.65 2.72
0.75 of the way from R to Γ: -1.66 -1.60 -1.38 -1.23 -1.06 -0.99 -0.87 -0.81 0.64 2.08 2.27 2.36 2.50 2.56 2.63 2.69
0.25 of the way from Γ to T: -1.73 -1.59 -1.40 -1.24 -1.10 -1.03 -0.84 -0.81 0.64 2.08 2.30 2.35 2.49 2.55 2.63 2.68
0.5 of the way from Γ to T: -1.78 -1.68 -1.55 -1.36 -1.23 -1.10 -1.02 -0.83 0.45 2.21 2.34 2.37 2.47 2.56 2.62 2.68
0.75 of the way from Γ to T: -1.82 -1.70 -1.68 -1.45 -1.33 -1.25 -1.07 -0.84 0.28 2.27 2.32 2.41 2.43 2.55 2.60 2.66
0.25 of the way from U to Γ: -1.72 -1.59 -1.47 -1.30 -1.09 -0.98 -0.91 -0.77 0.75 1.97 2.24 2.39 2.56 2.60 2.64 2.71
0.5 of the way from U to Γ: -1.66 -1.59 -1.43 -1.30 -1.10 -0.96 -0.87 -0.78 0.73 1.99 2.25 2.38 2.54 2.59 2.66 2.71
0.75 of the way from U to Γ: -1.65 -1.57 -1.37 -1.21 -1.09 -0.98 -0.86 -0.73 0.72 2.01 2.26 2.36 2.50 2.56 2.65 2.68
0.25 of the way from Γ to V: -1.66 -1.63 -1.32 -1.24 -1.06 -1.00 -0.85 -0.78 0.65 2.09 2.27 2.36 2.52 2.56 2.63 2.67
0.5 of the way from Γ to V: -1.76 -1.66 -1.39 -1.32 -1.20 -1.01 -0.95 -0.76 0.50 2.25 2.27 2.40 2.52 2.62 2.65 2.68
0.75 of the way from Γ to V: -1.84 -1.71 -1.51 -1.40 -1.20 -1.07 -0.97 -0.76 0.37 2.26 2.38 2.42 2.50 2.62 2.66 2.71
The density of states per eV and atom, smeared by 0.1 eV, against the energy in eV from the valence top. An orbital's share counts only what lies in the atoms' spheres. Energies with no states are left out. Columns: total, Cr d, Cu d, Zn s, Zn d, Br p, I p, up, down.
-7.2: 0.07 0.00 0.00 0.00 0.06 0.00 0.00 0.04 0.03
-7.0: 1.37 0.00 0.00 0.00 1.24 0.05 0.00 0.71 0.66
-6.8: 2.00 0.00 0.00 0.00 1.84 0.05 0.00 0.98 1.02
-6.6: 0.15 0.00 0.00 0.00 0.14 0.00 0.00 0.07 0.08
-5.8: 0.07 0.00 0.00 0.01 0.00 0.02 0.00 0.06 0.01
-5.6: 0.27 0.01 0.00 0.04 0.01 0.09 0.00 0.15 0.12
-5.4: 0.39 0.01 0.00 0.04 0.01 0.13 0.01 0.23 0.15
-5.2: 0.52 0.01 0.00 0.02 0.01 0.18 0.02 0.35 0.18
-5.0: 0.60 0.01 0.01 0.00 0.01 0.21 0.03 0.29 0.31
-4.8: 0.53 0.02 0.01 0.00 0.01 0.19 0.03 0.25 0.28
-4.6: 0.74 0.03 0.06 0.00 0.01 0.27 0.03 0.45 0.29
-4.4: 1.10 0.05 0.09 0.00 0.01 0.40 0.05 0.65 0.44
-4.2: 1.08 0.06 0.07 0.00 0.01 0.40 0.06 0.58 0.51
-4.0: 1.02 0.07 0.07 0.00 0.01 0.35 0.07 0.55 0.47
-3.8: 1.11 0.09 0.09 0.00 0.01 0.38 0.07 0.60 0.51
-3.6: 1.20 0.12 0.10 0.00 0.01 0.43 0.06 0.65 0.55
-3.4: 1.15 0.12 0.11 0.00 0.01 0.42 0.06 0.59 0.56
-3.2: 1.26 0.12 0.15 0.00 0.01 0.45 0.07 0.62 0.64
-3.0: 1.31 0.11 0.20 0.00 0.01 0.46 0.08 0.60 0.71
-2.8: 1.36 0.12 0.23 0.00 0.01 0.47 0.08 0.66 0.70
-2.6: 1.24 0.11 0.25 0.00 0.01 0.41 0.07 0.65 0.59
-2.4: 1.42 0.13 0.34 0.00 0.01 0.45 0.07 0.78 0.64
-2.2: 1.42 0.15 0.32 0.00 0.01 0.46 0.08 0.76 0.66
-2.0: 1.51 0.21 0.29 0.00 0.01 0.49 0.08 0.79 0.72
-1.8: 1.43 0.22 0.18 0.00 0.01 0.52 0.08 0.79 0.64
-1.6: 1.30 0.19 0.12 0.00 0.01 0.51 0.08 0.74 0.56
-1.4: 1.16 0.18 0.12 0.00 0.01 0.42 0.10 0.66 0.50
-1.2: 1.09 0.17 0.12 0.00 0.00 0.36 0.13 0.64 0.44
-1.0: 1.10 0.12 0.12 0.00 0.00 0.31 0.23 0.60 0.50
-0.8: 0.94 0.08 0.09 0.00 0.00 0.24 0.24 0.54 0.40
-0.6: 0.18 0.01 0.03 0.00 0.00 0.05 0.05 0.12 0.07
-0.4: 0.10 0.00 0.02 0.00 0.00 0.02 0.03 0.10 0.00
-0.2: 0.13 0.00 0.03 0.00 0.00 0.02 0.04 0.13 0.00
0.0: 0.06 0.00 0.01 0.00 0.00 0.01 0.02 0.06 0.00
0.2: 0.06 0.00 0.02 0.00 0.00 0.01 0.01 0.00 0.05
0.4: 0.12 0.00 0.05 0.00 0.00 0.02 0.02 0.00 0.12
0.6: 0.13 0.00 0.05 0.00 0.00 0.02 0.03 0.00 0.13
0.8: 0.05 0.00 0.02 0.00 0.00 0.01 0.01 0.00 0.05
1.0: 0.12 0.07 0.00 0.00 0.00 0.02 0.00 0.12 0.00
1.2: 0.51 0.30 0.00 0.00 0.00 0.10 0.01 0.51 0.00
1.4: 0.55 0.32 0.00 0.00 0.00 0.10 0.03 0.55 0.00
1.6: 0.20 0.11 0.00 0.00 0.00 0.03 0.02 0.20 0.00
1.8: 0.06 0.03 0.00 0.00 0.00 0.01 0.01 0.05 0.01
2.0: 0.10 0.06 0.00 0.01 0.00 0.00 0.00 0.00 0.10
2.2: 0.38 0.26 0.00 0.01 0.00 0.01 0.00 0.00 0.38
2.4: 0.77 0.54 0.00 0.00 0.00 0.04 0.00 0.00 0.77
2.6: 0.98 0.69 0.00 0.00 0.00 0.06 0.01 0.00 0.98
2.8: 0.90 0.63 0.00 0.00 0.00 0.08 0.02 0.00 0.90
3.0: 0.37 0.25 0.00 0.00 0.00 0.03 0.02 0.00 0.37
3.2: 0.07 0.04 0.00 0.00 0.00 0.01 0.01 0.01 0.06
3.4: 0.07 0.00 0.00 0.02 0.00 0.01 0.00 0.07 0.00
3.6: 0.15 0.01 0.00 0.04 0.00 0.03 0.00 0.13 0.03
3.8: 0.27 0.02 0.00 0.07 0.00 0.06 0.00 0.10 0.16
4.0: 0.21 0.01 0.00 0.06 0.00 0.05 0.00 0.06 0.15
4.2: 0.04 0.00 0.00 0.01 0.00 0.01 0.00 0.03 0.02
4.4: 0.10 0.00 0.00 0.00 0.00 0.01 0.01 0.09 0.02
4.6: 0.16 0.00 0.00 0.00 0.00 0.01 0.01 0.09 0.07
4.8: 0.19 0.01 0.00 0.00 0.00 0.02 0.01 0.09 0.10
5.0: 0.12 0.00 0.00 0.00 0.00 0.01 0.01 0.06 0.06
5.2: 0.12 0.01 0.00 0.00 0.00 0.01 0.01 0.03 0.10
5.4: 0.14 0.00 0.00 0.00 0.00 0.01 0.00 0.11 0.03
5.6: 0.29 0.00 0.00 0.00 0.00 0.02 0.00 0.20 0.09
5.8: 0.45 0.00 0.00 0.00 0.00 0.03 0.01 0.27 0.18
6.0: 0.55 0.01 0.00 0.00 0.00 0.04 0.01 0.28 0.27
6.2: 0.50 0.01 0.00 0.00 0.00 0.04 0.01 0.26 0.24
6.4: 0.49 0.01 0.00 0.00 0.00 0.03 0.00 0.26 0.23
6.6: 0.50 0.01 0.00 0.00 0.00 0.03 0.00 0.25 0.25
6.8: 0.54 0.01 0.00 0.00 0.00 0.03 0.01 0.27 0.27
7.0: 0.60 0.01 0.00 0.00 0.00 0.04 0.01 0.30 0.29
7.2: 0.62 0.01 0.00 0.00 0.00 0.04 0.01 0.33 0.29

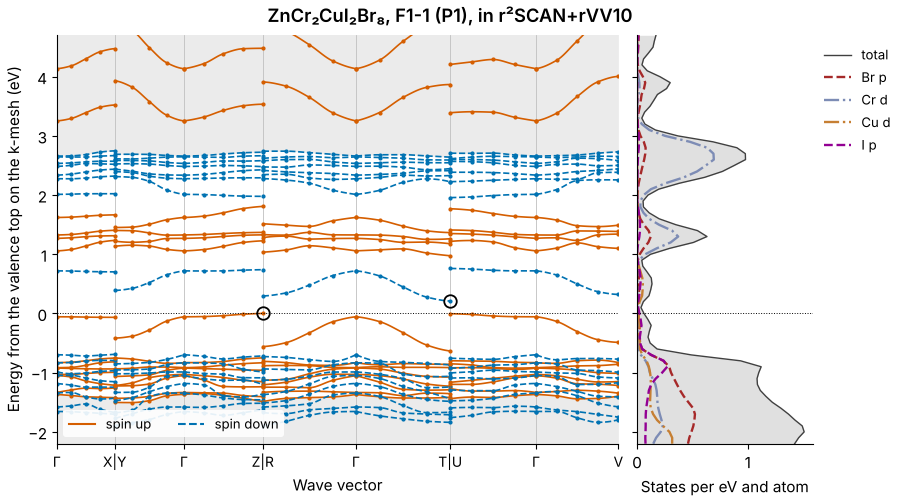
Bands and density of states of F1-1, in its cell of 14 atoms. The gap is 0.21 eV and indirect. The valence top lies at Z with most weight on I p, and the conduction bottom at T with most on Cu d. Dots are calculated levels and lines join them in order of energy; only 16 bands round the valence top were kept for each spin, and any others lie in the grey areas. Rings mark the band edges.

F1-1087, an ordering of polymorph F1, has 28 atoms in the cell that was calculated.
Relaxed:
P1; a 8.470, b 9.034, c 11.166, α 108.8, β 96.3, γ 93.7
Zn 0.234 0.836 0.344
Zn 0.338 0.413 0.096
Cr 0.040 0.769 0.586
Cr 0.798 0.787 0.842
Cr 0.559 0.795 0.096
Cr 0.509 0.180 0.332
Cu 0.832 0.390 0.574
Cu 0.017 0.173 0.853
I 0.351 0.844 0.573
I 0.970 0.069 0.601
I 0.869 0.486 0.826
I 0.314 0.273 0.849
Br 0.104 0.497 0.572
Br 0.979 0.693 0.348
Br 0.792 0.283 0.341
Br 0.219 0.096 0.337
Br 0.088 0.855 0.829
Br 0.750 0.699 0.600
Br 0.054 0.295 0.081
Br 0.844 0.872 0.081
Br 0.474 0.059 0.095
Br 0.412 0.433 0.323
Br 0.633 0.539 0.103
Br 0.511 0.707 0.855
Br 0.739 0.060 0.854
Br 0.604 0.918 0.333
Br 0.269 0.698 0.112
Br 0.558 0.284 0.569
Zn has 4 or 5 I/Br at 2.39–2.67 Å; Cr has 6 I/Br at 2.46–2.77 Å; Cu has 4 or 5 I/Br at 2.41–2.85 Å (uncounted ones from 2.91).
By those neighbours, the Zn polyhedra share corners with one another and form isolated groups; the Cr polyhedra share edges with one another and form isolated groups; no two Cu share an anion. All the bonds between cations and anions together form a three-dimensional network.
Volume 28.55 Å³/atom. Energy +18.4 meV/atom above DFT's lowest, where the learned potential had +21.3 above its own lowest of these.
On the final k-mesh, 3×3×3, the largest force is 0.020 eV/Å.
The gap is 0.49 eV, and the smallest direct one 0.92 eV.
The valence top lies at T_2 in the up spin, and is 37% Br p, 32% I p, 26% Cu d and 5% Cr d. Its inverse masses along x, y and z are 0.67, 0.16 and 0.53 per electron mass.
The conduction bottom lies at Γ in the down spin, and is 54% Cu d, 28% Br p and 14% I p. Its inverse masses along x, y and z are 0.36, 0.18 and 0.17 per electron mass.
The net moment's size is 14.00 μB for the 28 atoms, with I -0.03 to 0.14, Br -0.04 to 0.10, Cu 0.39 to 0.42 and Cr 2.77 to 2.81 in the atoms' spheres.
The relaxation and the bands in r²SCAN+rVV10 took 17260 s on 16 CPU cores (AMD EPYC).

F1-205, an ordering of polymorph F1, has 28 atoms in the cell that was calculated.
Relaxed:
P1; a 8.714, b 9.017, c 10.905, α 109.5, β 99.4, γ 91.1
Zn 0.736 0.834 0.844
Zn 0.616 0.748 0.088
Cr 0.037 0.788 0.592
Cr 0.003 0.178 0.837
Cr 0.354 0.390 0.098
Cr 0.517 0.191 0.332
Cu 0.845 0.385 0.589
Cu 0.216 0.800 0.330
I 0.333 0.866 0.572
I 0.129 0.503 0.597
I 0.223 0.086 0.336
I 0.057 0.294 0.102
Br 0.956 0.057 0.590
Br 0.902 0.433 0.825
Br 0.968 0.683 0.347
Br 0.793 0.288 0.349
Br 0.102 0.917 0.838
Br 0.763 0.698 0.613
Br 0.872 0.838 0.058
Br 0.457 0.126 0.088
Br 0.421 0.458 0.343
Br 0.625 0.479 0.086
Br 0.486 0.723 0.864
Br 0.278 0.285 0.850
Br 0.725 0.100 0.843
Br 0.605 0.919 0.312
Br 0.261 0.655 0.110
Br 0.577 0.282 0.577
Zn has 4 Br at 2.41–2.47 Å; Cr has 6 I/Br at 2.48–2.72 Å; Cu has 4 or 5 I/Br at 2.42–2.86 Å.
By those neighbours, the Zn polyhedra share edges with one another and form isolated groups; the Cr polyhedra share edges with one another and form isolated groups; no two Cu share an anion. All the bonds between cations and anions together form a three-dimensional network.
Volume 28.36 Å³/atom. Energy +7.2 meV/atom above DFT's lowest, where the learned potential had +10.6 above its own lowest of these.
On the final k-mesh, 3×3×3, the largest force is 0.037 eV/Å.
The gap is 0.40 eV, and the smallest direct one 0.43 eV.
The valence top lies at U_2 in the up spin, and is 33% Br p, 31% I p, 28% Cu d and 6% Cr d. Its inverse masses along x, y and z are 0.70, 0.01 and 0.44 per electron mass.
The conduction bottom lies at V_2 in the up spin, and is 41% Cu d, 37% I p, 11% Br p and 7% Cr d. Its inverse masses along x, y and z are 0.10, 0.13 and 0.37 per electron mass.
The net moment's size is 12.00 μB for the 28 atoms, with I -0.19 to 0.06, Br -0.06 to 0.07, Cu -0.32 to 0.42 and Cr 2.77 to 2.81 in the atoms' spheres.
The relaxation and the bands in r²SCAN+rVV10 took 4492 s on 16 CPU cores (Intel(R) Xeon(R) Processor), not counting earlier runs of it.

F1-21, an ordering of polymorph F1, has 28 atoms in the cell that was calculated.
Its relaxation, from the learned potential's structure, with the volume in Å³/atom, the pressure in GPa, the largest force in eV/Å and the energy in meV/atom above the last step's:
27.630 +0.05 2.723 +75.94
27.081 +0.41 2.755 +74.98
27.141 +0.47 2.219 +50.01
27.177 +0.55 1.710 +35.13
27.343 +0.40 1.248 +12.97
27.515 +0.49 0.734 +3.08
27.695 +0.49 0.815 +1.60
28.019 +0.25 0.884 +3.85
28.219 -0.11 0.451 +1.56
28.190 -0.13 0.343 -0.26
28.221 -0.11 0.408 -0.40
28.008 +0.06 0.183 -1.58
28.008 +0.09 0.186 +0.73
28.571 -0.24 0.181 +1.01
28.148 +0.03 0.042 +0.03
28.153 +0.01 0.007 0.00
Relaxed:
P1; a 8.540, b 9.001, c 10.993, α 109.3, β 97.3, γ 92.1
Zn 0.238 0.831 0.342
Zn 0.727 0.834 0.836
Cr 0.052 0.786 0.591
Cr 0.017 0.178 0.838
Cr 0.541 0.785 0.090
Cr 0.502 0.176 0.335
Cu 0.859 0.399 0.595
Cu 0.344 0.379 0.086
I 0.807 0.278 0.343
I 0.848 0.852 0.072
I 0.629 0.498 0.085
I 0.566 0.298 0.594
Br 0.334 0.846 0.567
Br 0.977 0.058 0.595
Br 0.929 0.437 0.827
Br 0.123 0.519 0.592
Br 0.985 0.693 0.349
Br 0.219 0.099 0.348
Br 0.106 0.909 0.835
Br 0.767 0.704 0.608
Br 0.069 0.285 0.080
Br 0.463 0.055 0.092
Br 0.403 0.431 0.321
Br 0.477 0.697 0.846
Br 0.299 0.272 0.849
Br 0.728 0.105 0.846
Br 0.591 0.907 0.335
Br 0.261 0.694 0.109
Zn has 4 I/Br at 2.40–2.62 Å; Cr has 6 I/Br at 2.48–2.72 Å; Cu has 5 I/Br at 2.44–2.89 Å.
By those neighbours, no two Zn share an anion; the Cr polyhedra share edges with one another and form isolated groups; no two Cu share an anion. All the bonds between cations and anions together form a three-dimensional network.

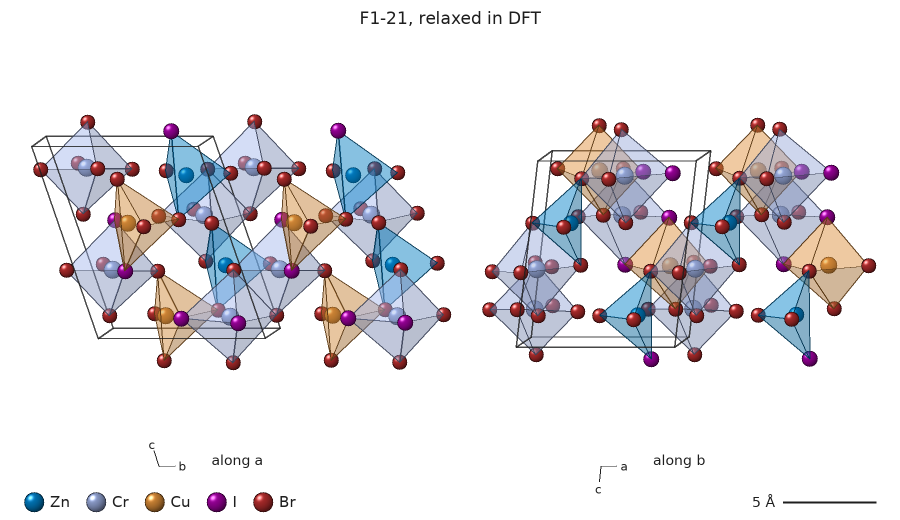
F1-21, relaxed in DFT, seen along a (left) and along b (right), with its conventional cell outlined. Polyhedra are drawn round Zn, Cr and Cu.

Volume 28.15 Å³/atom. Energy +5.0 meV/atom above DFT's lowest, where the learned potential had +6.3 above its own lowest of these.
On the final k-mesh, 4×4×4, the largest force is 0.011 eV/Å.
The gap is 0.39 eV, and the smallest direct one 0.94 eV.
The valence top lies at R_2 in the up spin, and is 35% Br p, 35% I p, 25% Cu d and 4% Cr d. Its inverse masses along x, y and z are 0.79, 0.14 and 0.59 per electron mass.
The conduction bottom lies at Γ in the down spin, and is 56% Cu d, 21% Br p and 18% I p. Its inverse masses along x, y and z are 0.77, 0.49 and 0.55 per electron mass.
The net moment's size is 14.00 μB for the 28 atoms, with Br -0.05 to 0.07, I -0.02 to 0.11, Cu 0.39 to 0.42 and Cr 2.77 to 2.81 in the atoms' spheres.
The relaxation and the bands in r²SCAN+rVV10 took 19365 s on 16 CPU cores (Intel(R) Xeon(R) Processor), not counting earlier runs of it.
The bands nearest the valence top, in eV from it, for the up spin:
Γ: -0.92 -0.88 -0.81 -0.75 -0.62 -0.54 -0.42 -0.08 1.17 1.20 1.37 1.42 1.45 1.51 1.56 1.75
X: -0.87 -0.86 -0.82 -0.76 -0.66 -0.45 -0.31 -0.09 1.23 1.41 1.46 1.48 1.50 1.59 1.67 1.79
Y: -0.95 -0.83 -0.81 -0.70 -0.62 -0.49 -0.23 -0.12 1.32 1.38 1.43 1.44 1.52 1.55 1.69 1.69
Z: -0.94 -0.88 -0.82 -0.74 -0.64 -0.53 -0.32 -0.19 1.22 1.26 1.36 1.39 1.47 1.51 1.63 1.65
R_2: -0.90 -0.90 -0.75 -0.68 -0.62 -0.48 -0.33 0.00 1.29 1.38 1.51 1.52 1.56 1.62 1.65 1.85
T_2: -0.97 -0.90 -0.85 -0.66 -0.56 -0.45 -0.20 -0.02 1.31 1.33 1.39 1.49 1.57 1.59 1.62 1.89
U_2: -0.91 -0.83 -0.73 -0.68 -0.67 -0.56 -0.27 -0.19 1.33 1.34 1.45 1.49 1.52 1.55 1.62 1.66
V_2: -0.89 -0.82 -0.78 -0.72 -0.64 -0.43 -0.23 -0.11 1.41 1.44 1.48 1.50 1.58 1.60 1.73 1.74
0.5 of the way from Γ to X: -0.89 -0.87 -0.83 -0.74 -0.69 -0.50 -0.36 -0.09 1.20 1.29 1.42 1.45 1.48 1.55 1.61 1.77
0.5 of the way from Y to Γ: -0.93 -0.89 -0.84 -0.72 -0.62 -0.50 -0.35 -0.08 1.26 1.28 1.39 1.47 1.50 1.52 1.56 1.76
0.5 of the way from Γ to Z: -0.95 -0.90 -0.81 -0.73 -0.65 -0.53 -0.39 -0.12 1.20 1.22 1.37 1.42 1.44 1.52 1.57 1.72
0.5 of the way from R_2 to Γ: -0.89 -0.85 -0.79 -0.71 -0.60 -0.53 -0.26 -0.16 1.35 1.38 1.39 1.43 1.52 1.56 1.65 1.67
0.5 of the way from Γ to T_2: -0.93 -0.90 -0.81 -0.72 -0.63 -0.49 -0.27 -0.13 1.28 1.34 1.39 1.41 1.48 1.53 1.67 1.68
0.5 of the way from U_2 to Γ: -0.91 -0.84 -0.81 -0.72 -0.65 -0.55 -0.38 -0.13 1.22 1.32 1.40 1.45 1.48 1.52 1.58 1.71
0.5 of the way from Γ to V_2: -0.92 -0.87 -0.81 -0.74 -0.65 -0.48 -0.33 -0.07 1.27 1.36 1.43 1.49 1.52 1.55 1.62 1.77
The bands nearest the valence top, in eV from it, for the down spin:
Γ: -1.10 -1.03 -0.98 -0.91 -0.84 -0.77 -0.62 -0.55 0.39 0.75 2.23 2.41 2.45 2.51 2.53 2.60
X: -1.10 -0.99 -0.96 -0.89 -0.81 -0.70 -0.62 -0.49 0.50 0.73 2.24 2.45 2.49 2.53 2.61 2.62
Y: -1.16 -1.10 -1.01 -0.95 -0.86 -0.80 -0.66 -0.58 0.60 0.68 2.41 2.43 2.45 2.47 2.57 2.58
Z: -1.08 -1.06 -1.02 -0.95 -0.87 -0.82 -0.72 -0.58 0.53 0.60 2.40 2.42 2.51 2.51 2.55 2.56
R_2: -1.11 -0.99 -0.92 -0.84 -0.83 -0.77 -0.59 -0.57 0.50 0.78 2.18 2.41 2.44 2.56 2.57 2.63
T_2: -1.11 -1.11 -1.04 -0.95 -0.85 -0.77 -0.59 -0.55 0.60 0.76 2.20 2.46 2.50 2.57 2.60 2.62
U_2: -1.10 -1.08 -0.96 -0.90 -0.79 -0.67 -0.62 -0.60 0.57 0.64 2.39 2.41 2.46 2.47 2.55 2.57
V_2: -1.14 -1.03 -1.01 -0.90 -0.83 -0.80 -0.64 -0.53 0.59 0.64 2.42 2.45 2.54 2.54 2.60 2.61
0.5 of the way from Γ to X: -1.08 -1.03 -0.93 -0.89 -0.85 -0.77 -0.63 -0.55 0.45 0.74 2.24 2.45 2.46 2.51 2.56 2.60
0.5 of the way from Y to Γ: -1.12 -1.06 -1.02 -0.94 -0.89 -0.79 -0.64 -0.56 0.47 0.74 2.30 2.42 2.46 2.53 2.56 2.60
0.5 of the way from Γ to Z: -1.10 -1.04 -0.99 -0.93 -0.88 -0.80 -0.66 -0.57 0.44 0.69 2.30 2.45 2.47 2.51 2.52 2.61
0.5 of the way from R_2 to Γ: -1.08 -1.03 -1.00 -0.94 -0.81 -0.75 -0.64 -0.58 0.58 0.66 2.39 2.43 2.45 2.48 2.57 2.58
0.5 of the way from Γ to T_2: -1.13 -1.08 -0.99 -0.95 -0.84 -0.77 -0.67 -0.57 0.56 0.67 2.41 2.42 2.47 2.50 2.54 2.62
0.5 of the way from U_2 to Γ: -1.07 -1.03 -0.99 -0.89 -0.82 -0.75 -0.64 -0.61 0.46 0.70 2.31 2.41 2.43 2.53 2.55 2.60
0.5 of the way from Γ to V_2: -1.10 -1.05 -0.98 -0.91 -0.85 -0.78 -0.65 -0.54 0.47 0.73 2.29 2.44 2.48 2.56 2.57 2.62
The density of states per eV and atom, smeared by 0.1 eV, against the energy in eV from the valence top. An orbital's share counts only what lies in the atoms' spheres. Energies with no states are left out. Columns: total, Br p, I p, Cu d, Zn s, Zn d, Cr d, up, down.
-7.0: 0.10 0.00 0.00 0.00 0.00 0.09 0.00 0.06 0.05
-6.8: 1.57 0.05 0.00 0.00 0.00 1.42 0.00 0.81 0.77
-6.6: 1.81 0.04 0.00 0.00 0.00 1.67 0.00 0.88 0.93
-6.4: 0.10 0.00 0.00 0.00 0.00 0.09 0.00 0.04 0.05
-5.6: 0.08 0.03 0.00 0.00 0.01 0.00 0.00 0.07 0.01
-5.4: 0.27 0.09 0.01 0.00 0.04 0.01 0.01 0.15 0.12
-5.2: 0.42 0.14 0.01 0.00 0.04 0.01 0.01 0.27 0.15
-5.0: 0.58 0.20 0.02 0.01 0.02 0.01 0.01 0.36 0.22
-4.8: 0.60 0.22 0.02 0.01 0.00 0.01 0.01 0.28 0.33
-4.6: 0.57 0.20 0.02 0.04 0.00 0.01 0.02 0.29 0.27
-4.4: 0.82 0.29 0.03 0.10 0.00 0.01 0.03 0.53 0.29
-4.2: 1.07 0.40 0.04 0.07 0.00 0.01 0.05 0.62 0.45
-4.0: 1.09 0.41 0.05 0.06 0.00 0.01 0.06 0.57 0.52
-3.8: 1.05 0.37 0.06 0.07 0.00 0.01 0.07 0.55 0.51
-3.6: 1.05 0.37 0.06 0.09 0.00 0.01 0.09 0.56 0.49
-3.4: 1.13 0.40 0.06 0.10 0.00 0.01 0.11 0.59 0.54
-3.2: 1.21 0.43 0.07 0.13 0.00 0.01 0.13 0.64 0.57
-3.0: 1.27 0.45 0.07 0.16 0.00 0.01 0.13 0.65 0.62
-2.8: 1.35 0.46 0.08 0.22 0.00 0.01 0.11 0.61 0.74
-2.6: 1.39 0.47 0.07 0.27 0.00 0.01 0.12 0.69 0.70
-2.4: 1.31 0.42 0.07 0.30 0.00 0.01 0.11 0.70 0.62
-2.2: 1.38 0.43 0.08 0.32 0.00 0.01 0.13 0.73 0.65
-2.0: 1.38 0.45 0.09 0.27 0.00 0.01 0.16 0.73 0.65
-1.8: 1.44 0.46 0.10 0.24 0.00 0.01 0.21 0.76 0.67
-1.6: 1.34 0.47 0.09 0.16 0.00 0.01 0.21 0.74 0.60
-1.4: 1.34 0.49 0.11 0.13 0.00 0.01 0.20 0.75 0.59
-1.2: 1.33 0.47 0.13 0.14 0.00 0.01 0.19 0.77 0.56
-1.0: 1.25 0.43 0.15 0.13 0.00 0.01 0.17 0.73 0.52
-0.8: 0.92 0.29 0.17 0.09 0.00 0.00 0.10 0.52 0.40
-0.6: 0.63 0.16 0.18 0.05 0.00 0.00 0.04 0.32 0.32
-0.4: 0.24 0.05 0.08 0.02 0.00 0.00 0.02 0.19 0.06
-0.2: 0.18 0.04 0.05 0.03 0.00 0.00 0.01 0.18 0.00
0.0: 0.09 0.02 0.02 0.02 0.00 0.00 0.00 0.09 0.00
0.2: 0.01 0.00 0.00 0.00 0.00 0.00 0.00 0.00 0.00
0.4: 0.07 0.01 0.01 0.03 0.00 0.00 0.00 0.00 0.07
0.6: 0.19 0.03 0.03 0.08 0.00 0.00 0.00 0.00 0.19
0.8: 0.10 0.02 0.02 0.04 0.00 0.00 0.00 0.00 0.10
1.0: 0.01 0.00 0.00 0.00 0.00 0.00 0.00 0.01 0.00
1.2: 0.17 0.03 0.01 0.00 0.00 0.00 0.10 0.17 0.00
1.4: 0.55 0.10 0.02 0.00 0.00 0.00 0.32 0.55 0.00
1.6: 0.53 0.10 0.02 0.00 0.00 0.00 0.30 0.53 0.00
1.8: 0.17 0.03 0.01 0.00 0.00 0.00 0.09 0.17 0.00
2.0: 0.02 0.00 0.00 0.00 0.00 0.00 0.01 0.01 0.01
2.2: 0.10 0.00 0.00 0.00 0.01 0.00 0.06 0.00 0.10
2.4: 0.43 0.02 0.00 0.00 0.01 0.00 0.29 0.00 0.43
2.6: 0.82 0.04 0.01 0.00 0.00 0.00 0.58 0.00 0.82
2.8: 1.03 0.06 0.01 0.00 0.00 0.00 0.73 0.00 1.03
3.0: 0.88 0.08 0.02 0.00 0.00 0.00 0.62 0.00 0.88
3.2: 0.27 0.03 0.01 0.00 0.00 0.00 0.19 0.00 0.27
3.4: 0.03 0.00 0.00 0.00 0.00 0.00 0.01 0.01 0.02
3.6: 0.08 0.01 0.00 0.00 0.02 0.00 0.00 0.08 0.00
3.8: 0.15 0.03 0.01 0.00 0.04 0.00 0.01 0.11 0.04
4.0: 0.29 0.06 0.01 0.00 0.08 0.00 0.02 0.11 0.17
4.2: 0.17 0.04 0.01 0.00 0.05 0.00 0.01 0.04 0.13
4.4: 0.03 0.00 0.00 0.00 0.00 0.00 0.00 0.02 0.01
4.6: 0.09 0.01 0.00 0.00 0.00 0.00 0.00 0.08 0.01
4.8: 0.15 0.01 0.01 0.00 0.00 0.00 0.00 0.09 0.06
5.0: 0.19 0.02 0.01 0.00 0.00 0.00 0.01 0.10 0.09
5.2: 0.15 0.02 0.01 0.00 0.00 0.00 0.00 0.07 0.08
5.4: 0.14 0.01 0.01 0.00 0.00 0.00 0.01 0.05 0.10
5.6: 0.20 0.01 0.00 0.00 0.00 0.00 0.00 0.15 0.05
5.8: 0.35 0.02 0.00 0.00 0.00 0.00 0.00 0.23 0.12
6.0: 0.46 0.03 0.01 0.00 0.00 0.00 0.01 0.26 0.21
6.2: 0.53 0.03 0.01 0.00 0.00 0.00 0.01 0.26 0.27
6.4: 0.44 0.03 0.01 0.00 0.00 0.00 0.01 0.21 0.23
6.6: 0.46 0.03 0.01 0.00 0.00 0.00 0.01 0.24 0.21
6.8: 0.50 0.03 0.01 0.00 0.00 0.00 0.01 0.26 0.24
7.0: 0.50 0.03 0.01 0.00 0.00 0.00 0.01 0.24 0.25

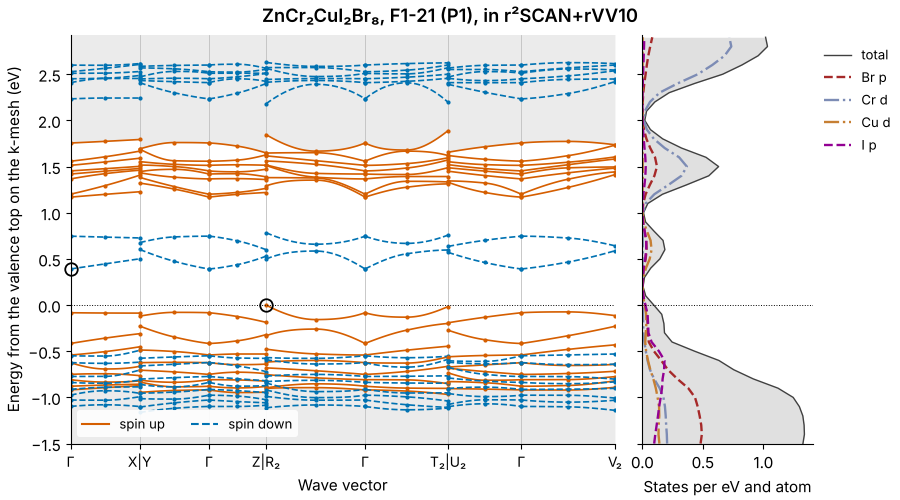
Bands and density of states of F1-21, in its cell of 28 atoms. The gap is 0.39 eV and indirect. The valence top lies at R₂ with most weight on Br p, and the conduction bottom at Γ with most on Cu d. Dots are calculated levels and lines join them in order of energy; only 16 bands round the valence top were kept for each spin, and any others lie in the grey areas. Rings mark the band edges.

F1-517, an ordering of polymorph F1, has 28 atoms in the cell that was calculated.
Relaxed:
P1; a 8.465, b 8.936, c 11.057, α 108.4, β 97.5, γ 92.2
Zn 0.232 0.839 0.348
Zn 0.079 0.733 0.579
Cr 0.851 0.371 0.591
Cr 0.989 0.183 0.832
Cr 0.560 0.794 0.093
Cr 0.513 0.180 0.339
Cu 0.353 0.402 0.094
Cu 0.779 0.818 0.844
I 0.743 0.661 0.598
I 0.059 0.285 0.089
I 0.304 0.271 0.844
I 0.249 0.705 0.098
Br 0.343 0.854 0.568
Br 0.948 0.108 0.590
Br 0.896 0.448 0.831
Br 0.132 0.474 0.593
Br 0.978 0.705 0.352
Br 0.799 0.282 0.351
Br 0.227 0.109 0.351
Br 0.069 0.901 0.822
Br 0.842 0.864 0.075
Br 0.482 0.069 0.100
Br 0.417 0.439 0.325
Br 0.624 0.523 0.094
Br 0.510 0.709 0.853
Br 0.713 0.093 0.839
Br 0.603 0.910 0.335
Br 0.565 0.274 0.580
Zn has 4 or 5 I/Br at 2.41–2.95 Å; Cr has 6 I/Br at 2.46–2.77 Å; Cu has 5 I/Br at 2.44–2.87 Å.
By those neighbours, the Zn polyhedra share edges with one another and form isolated groups; the Cr polyhedra share edges with one another and form isolated groups; no two Cu share an anion. All the bonds between cations and anions together form a three-dimensional network.
Volume 28.01 Å³/atom. Energy +11.6 meV/atom above DFT's lowest, where the learned potential had +14.3 above its own lowest of these.
On the final k-mesh, 3×3×3, the largest force is 0.022 eV/Å.
The gap is 0.24 eV, and the smallest direct one 0.55 eV.
The valence top lies at T_2 in the up spin, and is 38% I p, 31% Br p, 26% Cu d and 5% Cr d. Its inverse masses along x, y and z are 0.53, 0.25 and 0.25 per electron mass.
The conduction bottom lies at Z in the down spin, and is 56% Cu d, 30% Br p and 11% I p. Its inverse masses along x, y and z are 0.63, 0.32 and 0.10 per electron mass.
The net moment's size is 14.00 μB for the 28 atoms, with Br -0.04 to 0.10, I -0.03 to 0.11, Cr 2.77 to 2.79 and Cu 0.39 to 0.44 in the atoms' spheres.
The relaxation and the bands in r²SCAN+rVV10 took 17364 s on 16 CPU cores (Intel(R) Xeon(R) Processor).

F1-66, an ordering of polymorph F1, has 28 atoms in the cell that was calculated.
Its relaxation, from the learned potential's structure, with the volume in Å³/atom, the pressure in GPa, the largest force in eV/Å and the energy in meV/atom above the last step's:
27.630 +0.16 2.469 +64.41
27.081 +0.55 2.502 +64.19
27.155 +0.62 2.040 +40.57
27.188 +0.69 1.564 +26.91
27.407 +0.52 1.145 +14.54
27.636 +0.46 0.842 +5.33
27.884 +0.36 0.386 +2.03
28.325 +0.09 1.323 +5.29
28.385 -0.06 0.885 +5.03
28.343 -0.21 0.239 +1.36
28.271 -0.05 0.240 +0.42
28.114 +0.07 0.145 +0.21
28.134 +0.06 0.073 +0.05
28.158 +0.01 0.033 0.00
Relaxed:
P1; a 8.569, b 9.018, c 10.966, α 109.5, β 97.6, γ 92.4
Zn 0.232 0.833 0.336
Zn 0.734 0.832 0.839
Cr 0.045 0.788 0.591
Cr 0.006 0.178 0.837
Cr 0.551 0.789 0.089
Cr 0.515 0.179 0.340
Cu 0.845 0.381 0.587
Cu 0.350 0.385 0.092
I 0.351 0.856 0.575
I 0.130 0.499 0.586
I 0.057 0.296 0.098
I 0.633 0.500 0.084
Br 0.971 0.058 0.593
Br 0.910 0.433 0.822
Br 0.981 0.699 0.346
Br 0.796 0.275 0.350
Br 0.228 0.103 0.345
Br 0.094 0.910 0.838
Br 0.765 0.694 0.607
Br 0.832 0.852 0.066
Br 0.475 0.060 0.095
Br 0.423 0.436 0.327
Br 0.483 0.694 0.846
Br 0.289 0.276 0.854
Br 0.720 0.098 0.840
Br 0.606 0.912 0.334
Br 0.269 0.700 0.107
Br 0.569 0.288 0.582
Zn has 4 I/Br at 2.40–2.62 Å; Cr has 6 I/Br at 2.48–2.72 Å; Cu has 5 I/Br at 2.43–2.91 Å.
By those neighbours, no two Zn share an anion; the Cr polyhedra share edges with one another and form isolated groups; no two Cu share an anion. All the bonds between cations and anions together form a three-dimensional network.

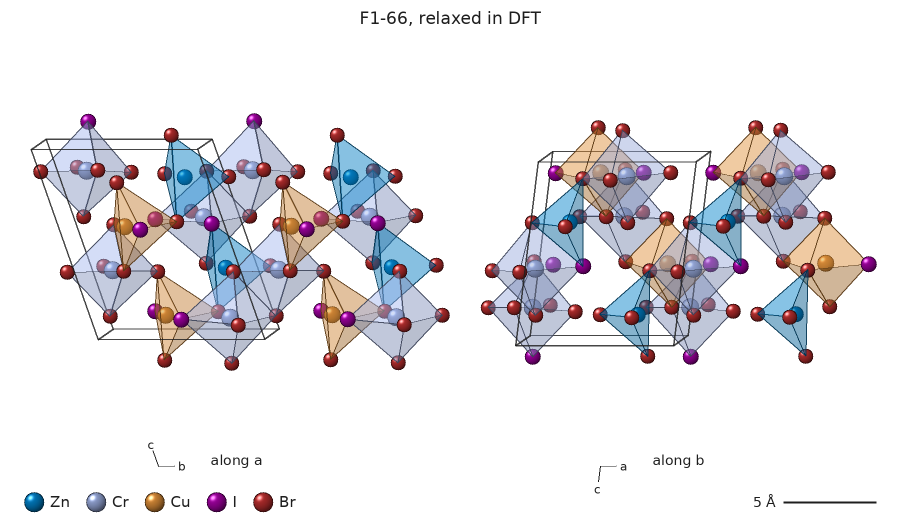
F1-66, relaxed in DFT, seen along a (left) and along b (right), with its conventional cell outlined. Polyhedra are drawn round Zn, Cr and Cu.

Volume 28.16 Å³/atom. Energy +6.7 meV/atom above DFT's lowest, where the learned potential had +8.0 above its own lowest of these.
On the final k-mesh, 3×3×3, the largest force is 0.033 eV/Å.
The gap is 0.35 eV, and the smallest direct one 0.82 eV.
The valence top lies at R_2 in the up spin, and is 37% Br p, 34% I p, 23% Cu d and 5% Cr d. Its inverse masses along x, y and z are 0.95, 0.15 and 0.72 per electron mass.
The conduction bottom lies at Γ in the down spin, and is 57% Cu d, 22% Br p and 17% I p. Its inverse masses along x, y and z are 0.93, 0.48 and 0.50 per electron mass.
The net moment's size is 14.00 μB for the 28 atoms, with I -0.03 to 0.09, Br -0.05 to 0.07, Cu 0.40 to 0.41 and Cr 2.77 to 2.81 in the atoms' spheres.
The relaxation and the bands in r²SCAN+rVV10 took 16922 s on 16 CPU cores (AMD EPYC).
The bands nearest the valence top, in eV from it, for the up spin:
Γ: -0.92 -0.87 -0.81 -0.75 -0.68 -0.50 -0.41 -0.10 1.16 1.17 1.32 1.42 1.43 1.51 1.55 1.74
X: -0.89 -0.88 -0.83 -0.76 -0.64 -0.41 -0.35 -0.08 1.23 1.40 1.44 1.47 1.50 1.59 1.65 1.78
Y: -0.97 -0.95 -0.73 -0.68 -0.54 -0.52 -0.21 -0.12 1.30 1.31 1.43 1.44 1.50 1.53 1.64 1.69
Z: -0.94 -0.88 -0.80 -0.64 -0.62 -0.59 -0.32 -0.26 1.20 1.21 1.35 1.37 1.48 1.50 1.60 1.65
R_2: -0.96 -0.87 -0.77 -0.72 -0.60 -0.43 -0.30 0.03 1.29 1.37 1.48 1.49 1.56 1.59 1.63 1.80
T_2: -1.02 -0.97 -0.79 -0.70 -0.56 -0.40 -0.20 0.01 1.29 1.31 1.34 1.48 1.54 1.58 1.62 1.85
U_2: -0.93 -0.88 -0.85 -0.67 -0.60 -0.54 -0.25 -0.23 1.32 1.36 1.45 1.46 1.50 1.54 1.60 1.64
V_2: -0.93 -0.89 -0.78 -0.67 -0.52 -0.48 -0.23 -0.10 1.40 1.43 1.47 1.48 1.56 1.57 1.70 1.74
0.5 of the way from Γ to X: -0.93 -0.91 -0.83 -0.75 -0.68 -0.45 -0.39 -0.09 1.20 1.27 1.40 1.45 1.46 1.55 1.58 1.75
0.5 of the way from Y to Γ: -0.98 -0.93 -0.77 -0.69 -0.67 -0.45 -0.35 -0.09 1.22 1.27 1.33 1.46 1.49 1.51 1.55 1.74
0.5 of the way from Γ to Z: -0.93 -0.88 -0.81 -0.72 -0.65 -0.50 -0.42 -0.16 1.18 1.20 1.32 1.42 1.44 1.51 1.56 1.71
0.5 of the way from R_2 to Γ: -0.95 -0.89 -0.80 -0.67 -0.57 -0.50 -0.24 -0.17 1.33 1.34 1.38 1.41 1.51 1.54 1.63 1.67
0.5 of the way from Γ to T_2: -0.98 -0.95 -0.79 -0.64 -0.57 -0.52 -0.27 -0.16 1.24 1.29 1.38 1.41 1.47 1.51 1.64 1.68
0.5 of the way from U_2 to Γ: -0.91 -0.88 -0.81 -0.73 -0.68 -0.47 -0.40 -0.15 1.22 1.30 1.37 1.46 1.47 1.51 1.56 1.70
0.5 of the way from Γ to V_2: -0.94 -0.90 -0.80 -0.72 -0.66 -0.44 -0.34 -0.08 1.27 1.33 1.40 1.48 1.51 1.53 1.60 1.75
The bands nearest the valence top, in eV from it, for the down spin:
Γ: -1.08 -1.04 -0.98 -0.94 -0.85 -0.75 -0.70 -0.44 0.38 0.70 2.24 2.39 2.44 2.50 2.52 2.59
X: -1.11 -1.07 -0.97 -0.90 -0.76 -0.68 -0.62 -0.46 0.48 0.69 2.25 2.45 2.47 2.52 2.60 2.62
Y: -1.15 -1.10 -1.08 -0.98 -0.82 -0.81 -0.61 -0.57 0.60 0.68 2.41 2.42 2.45 2.47 2.56 2.58
Z: -1.12 -1.04 -0.98 -0.87 -0.83 -0.82 -0.69 -0.66 0.51 0.56 2.41 2.42 2.49 2.50 2.56 2.56
R_2: -1.16 -0.98 -0.90 -0.86 -0.81 -0.76 -0.65 -0.47 0.51 0.77 2.19 2.40 2.43 2.55 2.56 2.62
T_2: -1.10 -1.08 -1.05 -0.95 -0.92 -0.81 -0.64 -0.43 0.59 0.76 2.20 2.44 2.49 2.55 2.59 2.62
U_2: -1.15 -1.01 -0.94 -0.92 -0.80 -0.74 -0.63 -0.54 0.56 0.61 2.38 2.40 2.46 2.47 2.55 2.56
V_2: -1.19 -1.01 -0.97 -0.90 -0.84 -0.75 -0.58 -0.57 0.58 0.65 2.43 2.44 2.53 2.54 2.59 2.61
0.5 of the way from Γ to X: -1.07 -1.02 -0.98 -0.95 -0.81 -0.75 -0.70 -0.45 0.43 0.70 2.25 2.44 2.44 2.51 2.56 2.59
0.5 of the way from Y to Γ: -1.11 -1.07 -1.02 -1.00 -0.90 -0.75 -0.73 -0.47 0.47 0.71 2.31 2.40 2.44 2.52 2.56 2.59
0.5 of the way from Γ to Z: -1.12 -1.04 -0.97 -0.90 -0.85 -0.79 -0.74 -0.52 0.42 0.65 2.30 2.43 2.46 2.50 2.51 2.60
0.5 of the way from R_2 to Γ: -1.10 -1.03 -1.00 -0.93 -0.84 -0.70 -0.62 -0.57 0.58 0.65 2.38 2.42 2.46 2.48 2.56 2.58
0.5 of the way from Γ to T_2: -1.12 -1.06 -0.98 -0.96 -0.88 -0.76 -0.64 -0.55 0.55 0.65 2.40 2.43 2.46 2.49 2.54 2.60
0.5 of the way from U_2 to Γ: -1.11 -1.03 -0.94 -0.86 -0.81 -0.77 -0.72 -0.52 0.45 0.66 2.31 2.39 2.42 2.53 2.54 2.59
0.5 of the way from Γ to V_2: -1.14 -1.04 -0.99 -0.90 -0.83 -0.77 -0.71 -0.45 0.46 0.70 2.30 2.43 2.47 2.55 2.56 2.63
The density of states per eV and atom, smeared by 0.1 eV, against the energy in eV from the valence top. An orbital's share counts only what lies in the atoms' spheres. Energies with no states are left out. Columns: total, I p, Br p, Cu s, Cu d, Zn s, Zn d, Cr d, up, down.
-7.0: 0.14 0.00 0.01 0.00 0.00 0.00 0.12 0.00 0.07 0.06
-6.8: 1.71 0.00 0.05 0.00 0.00 0.00 1.55 0.00 0.88 0.84
-6.6: 1.66 0.00 0.03 0.00 0.00 0.00 1.54 0.00 0.81 0.85
-6.4: 0.07 0.00 0.00 0.00 0.00 0.00 0.07 0.00 0.03 0.04
-5.6: 0.09 0.00 0.03 0.00 0.00 0.01 0.00 0.00 0.07 0.01
-5.4: 0.27 0.01 0.09 0.00 0.00 0.04 0.01 0.01 0.15 0.12
-5.2: 0.44 0.01 0.15 0.01 0.01 0.04 0.01 0.01 0.29 0.15
-5.0: 0.59 0.02 0.21 0.02 0.01 0.02 0.01 0.01 0.36 0.23
-4.8: 0.59 0.02 0.21 0.02 0.01 0.00 0.01 0.01 0.26 0.32
-4.6: 0.56 0.02 0.20 0.01 0.04 0.00 0.01 0.02 0.29 0.27
-4.4: 0.81 0.03 0.28 0.01 0.10 0.00 0.01 0.03 0.53 0.29
-4.2: 1.11 0.05 0.41 0.01 0.08 0.00 0.01 0.05 0.65 0.46
-4.0: 1.14 0.05 0.43 0.00 0.07 0.00 0.01 0.07 0.61 0.53
-3.8: 1.07 0.05 0.39 0.00 0.07 0.00 0.01 0.07 0.53 0.53
-3.6: 0.99 0.05 0.37 0.00 0.08 0.00 0.01 0.08 0.52 0.48
-3.4: 1.10 0.05 0.41 0.00 0.10 0.00 0.01 0.11 0.59 0.51
-3.2: 1.24 0.07 0.44 0.00 0.14 0.00 0.01 0.13 0.66 0.58
-3.0: 1.30 0.07 0.46 0.00 0.17 0.00 0.01 0.13 0.65 0.65
-2.8: 1.35 0.07 0.46 0.00 0.23 0.00 0.01 0.11 0.61 0.73
-2.6: 1.41 0.07 0.47 0.00 0.29 0.00 0.01 0.12 0.73 0.68
-2.4: 1.33 0.06 0.42 0.00 0.32 0.00 0.01 0.12 0.70 0.63
-2.2: 1.37 0.07 0.43 0.00 0.31 0.00 0.01 0.13 0.69 0.67
-2.0: 1.35 0.09 0.45 0.00 0.25 0.00 0.01 0.15 0.71 0.65
-1.8: 1.44 0.11 0.46 0.00 0.22 0.00 0.01 0.21 0.78 0.66
-1.6: 1.32 0.10 0.45 0.00 0.15 0.00 0.01 0.21 0.74 0.57
-1.4: 1.38 0.11 0.50 0.00 0.14 0.00 0.01 0.21 0.77 0.61
-1.2: 1.31 0.12 0.48 0.00 0.14 0.00 0.01 0.19 0.79 0.52
-1.0: 1.22 0.15 0.42 0.00 0.13 0.00 0.01 0.17 0.72 0.50
-0.8: 0.85 0.19 0.24 0.00 0.09 0.00 0.00 0.08 0.43 0.42
-0.6: 0.56 0.17 0.13 0.00 0.03 0.00 0.00 0.04 0.31 0.25
-0.4: 0.32 0.10 0.08 0.00 0.02 0.00 0.00 0.02 0.22 0.10
-0.2: 0.18 0.04 0.05 0.00 0.03 0.00 0.00 0.01 0.17 0.00
0.0: 0.09 0.02 0.03 0.00 0.02 0.00 0.00 0.00 0.09 0.00
0.2: 0.01 0.00 0.00 0.00 0.00 0.00 0.00 0.00 0.01 0.00
0.4: 0.08 0.01 0.01 0.00 0.03 0.00 0.00 0.00 0.00 0.08
0.6: 0.19 0.03 0.04 0.00 0.08 0.00 0.00 0.00 0.00 0.19
0.8: 0.08 0.01 0.02 0.00 0.03 0.00 0.00 0.00 0.00 0.08
1.0: 0.01 0.00 0.00 0.00 0.00 0.00 0.00 0.01 0.01 0.00
1.2: 0.20 0.01 0.03 0.00 0.00 0.00 0.00 0.11 0.20 0.00
1.4: 0.57 0.03 0.10 0.00 0.00 0.00 0.00 0.33 0.57 0.00
1.6: 0.50 0.02 0.10 0.00 0.00 0.00 0.00 0.29 0.50 0.00
1.8: 0.15 0.01 0.03 0.00 0.00 0.00 0.00 0.08 0.15 0.00
2.0: 0.01 0.00 0.00 0.00 0.00 0.00 0.00 0.01 0.01 0.00
2.2: 0.10 0.00 0.00 0.00 0.00 0.01 0.00 0.06 0.00 0.10
2.4: 0.46 0.00 0.02 0.00 0.00 0.01 0.00 0.31 0.00 0.46
2.6: 0.85 0.01 0.04 0.00 0.00 0.00 0.00 0.59 0.00 0.85
2.8: 1.06 0.02 0.07 0.00 0.00 0.00 0.00 0.75 0.00 1.06
3.0: 0.85 0.02 0.08 0.00 0.00 0.00 0.00 0.59 0.00 0.85
3.2: 0.24 0.00 0.03 0.00 0.00 0.00 0.00 0.17 0.00 0.24
3.4: 0.02 0.00 0.00 0.00 0.00 0.00 0.00 0.01 0.01 0.01
3.6: 0.09 0.00 0.02 0.00 0.00 0.03 0.00 0.00 0.09 0.00
3.8: 0.15 0.01 0.03 0.00 0.00 0.04 0.00 0.01 0.10 0.04
4.0: 0.30 0.01 0.06 0.00 0.00 0.08 0.00 0.02 0.12 0.18
4.2: 0.16 0.01 0.04 0.00 0.00 0.05 0.00 0.01 0.04 0.12
4.4: 0.03 0.00 0.00 0.00 0.00 0.00 0.00 0.00 0.02 0.01
4.6: 0.08 0.00 0.01 0.02 0.00 0.00 0.00 0.00 0.07 0.01
4.8: 0.15 0.01 0.01 0.04 0.00 0.00 0.00 0.00 0.09 0.06
5.0: 0.20 0.01 0.02 0.05 0.00 0.00 0.00 0.01 0.11 0.09
5.2: 0.15 0.01 0.02 0.04 0.00 0.00 0.00 0.00 0.07 0.08
5.4: 0.15 0.01 0.02 0.03 0.00 0.00 0.00 0.01 0.05 0.09
5.6: 0.20 0.00 0.01 0.01 0.00 0.00 0.00 0.00 0.15 0.05
5.8: 0.37 0.00 0.03 0.00 0.00 0.00 0.00 0.00 0.25 0.12
6.0: 0.50 0.01 0.03 0.00 0.00 0.00 0.00 0.01 0.27 0.23
6.2: 0.49 0.01 0.03 0.00 0.00 0.00 0.00 0.01 0.23 0.26
6.4: 0.46 0.01 0.03 0.00 0.00 0.00 0.00 0.01 0.24 0.22
6.6: 0.49 0.01 0.03 0.00 0.00 0.00 0.00 0.01 0.26 0.23
6.8: 0.53 0.01 0.03 0.00 0.00 0.00 0.00 0.01 0.27 0.26
7.0: 0.50 0.01 0.03 0.00 0.00 0.00 0.00 0.01 0.24 0.27
7.2: 0.53 0.01 0.03 0.00 0.00 0.00 0.00 0.01 0.28 0.26

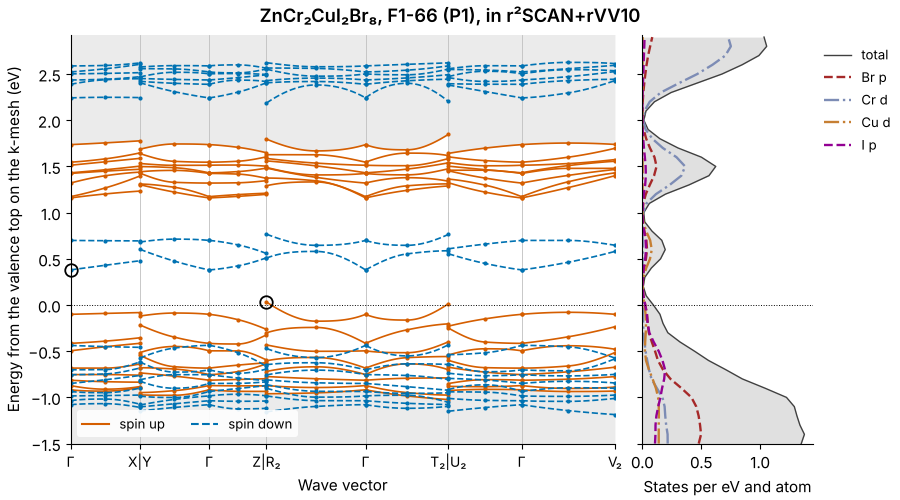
Bands and density of states of F1-66, in its cell of 28 atoms. The gap is 0.35 eV and indirect. The valence top lies at R₂ with most weight on Br p, and the conduction bottom at Γ with most on Cu d. Dots are calculated levels and lines join them in order of energy; only 16 bands round the valence top were kept for each spin, and any others lie in the grey areas. Rings mark the band edges.

F1-SQS, a special quasirandom structure of polymorph F1, has 28 atoms in the cell that was calculated.
Relaxed:
P1; a 8.424, b 8.522, c 11.371, α 97.9, β 107.0, γ 91.0
Zn 0.226 0.959 0.404
Zn 0.207 0.207 0.169
Cr 0.207 0.705 0.653
Cr 0.612 0.656 0.914
Cr 0.224 0.441 0.918
Cr 0.805 0.495 0.656
Cu 0.609 0.166 0.417
Cu 0.819 0.001 0.162
I 0.131 0.644 0.412
I 0.135 0.893 0.146
I 0.706 0.707 0.159
I 0.112 0.394 0.659
Br 0.921 0.037 0.393
Br 0.523 0.139 0.190
Br 0.526 0.895 0.426
Br 0.296 0.978 0.658
Br 0.707 0.220 0.649
Br 0.926 0.772 0.659
Br 0.298 0.252 0.410
Br 0.701 0.934 0.924
Br 0.135 0.171 0.913
Br 0.896 0.537 0.893
Br 0.527 0.618 0.676
Br 0.505 0.375 0.913
Br 0.290 0.493 0.142
Br 0.909 0.270 0.149
Br 0.316 0.731 0.899
Br 0.708 0.448 0.429
Zn has 6 I/Br at 2.53–2.80 Å; Cr has 6 I/Br at 2.40–2.84 Å; Cu has 5 or 6 I/Br at 2.43–2.88 Å (uncounted ones from 2.93).
By those neighbours, the Zn polyhedra share edges with one another and form isolated groups; the Cr polyhedra share corners and edges with one another and form chains; the Cu polyhedra share corners with one another and form isolated groups. All the bonds between cations and anions together form a three-dimensional network.
Volume 27.56 Å³/atom. Energy +78.4 meV/atom above DFT's lowest, where the learned potential had +86.9 above its own lowest of these.
On the final k-mesh, 3×3×2, the largest force is 0.021 eV/Å.
The gap is 0.06 eV, and the smallest direct one 0.22 eV.
The valence top lies at Y in the down spin, and is 41% Cu d, 29% Br p and 27% I p. Its inverse masses along x, y and z are 0.61, 0.19 and 0.10 per electron mass.
The conduction bottom lies at Z in the up spin, and is 76% Cr d, 13% Br p and 6% I p. Its inverse masses along x, y and z are 0.95, 0.12 and 0.21 per electron mass.
The net moment's size is 14.00 μB for the 28 atoms, with Cr 2.79 to 2.81, Cu 0.45 to 0.48, Br -0.07 to 0.11 and I -0.12 to 0.07 in the atoms' spheres.
The relaxation and the bands in r²SCAN+rVV10 took 7864 s on 16 CPU cores (AMD EPYC).

F2-1, one ordering of polymorph F2, has 28 atoms in the cell that was calculated.
Its relaxation, from the learned potential's structure, with the volume in Å³/atom, the pressure in GPa, the largest force in eV/Å and the energy in meV/atom above the last step's:
28.014 +0.67 0.131 +1.19
28.578 +0.30 0.125 +0.64
28.447 +0.05 0.042 +0.10
28.577 -0.06 0.066 +0.09
28.519 +0.02 0.012 0.00
Relaxed:
P-1; a 7.591, b 9.976, c 11.661, α 65.2, β 85.1, γ 86.3
Zn 2i 0.253 0.893 0.326
Cr 2i 0.909 0.606 0.091
Cr 1f 0.500 0.000 0.500
Cr 1a 0.000 0.000 0.000
Cu 2i 0.385 0.607 0.601
I 2i 0.901 0.543 0.340
I 2i 0.396 0.539 0.842
Br 2i 0.905 0.627 0.869
Br 2i 0.652 0.753 0.546
Br 2i 0.504 0.945 0.734
Br 2i 0.201 0.888 0.542
Br 2i 0.268 0.152 0.958
Br 2i 0.364 0.646 0.374
Br 2i 0.180 0.764 0.047
Br 2i 0.979 0.960 0.230
Zn has 4 Br at 2.37–2.50 Å; Cr has 6 I/Br at 2.51–2.70 Å; Cu has 4 I/Br at 2.46–2.62 Å.
By those neighbours, no two Zn share an anion; the Cr polyhedra share edges with one another and form isolated groups and chains; no two Cu share an anion. All the bonds between cations and anions together form a three-dimensional network.

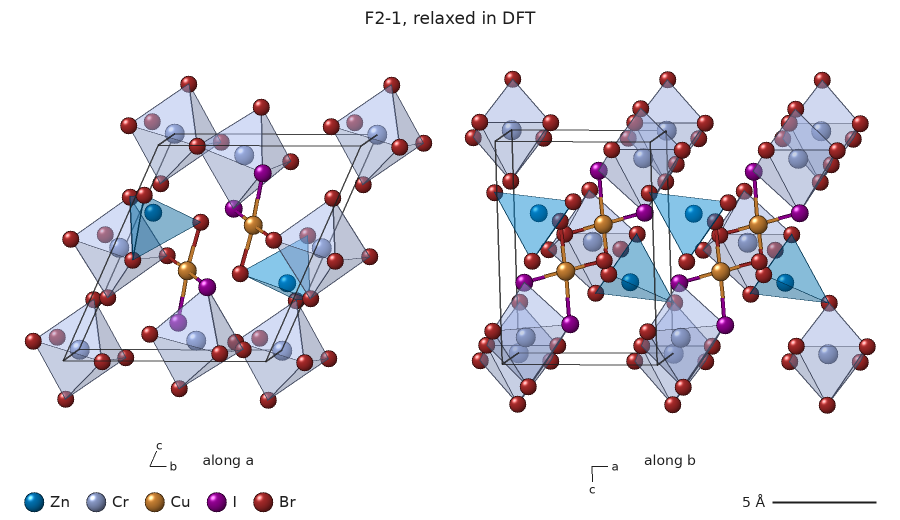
F2-1, relaxed in DFT, seen along a (left) and along b (right), with its conventional cell outlined. Polyhedra are drawn round Zn and Cr.

Volume 28.52 Å³/atom. Energy 0.0 meV/atom above DFT's lowest, where the learned potential had 0.0 above its own lowest of these.
On the final k-mesh, 3×3×2, the largest force is 0.017 eV/Å.
The gap is 0.45 eV, and the smallest direct one 1.04 eV.
The valence top lies at k = (0.333, 0.000, 0.500) in the calculated cell's axes in the up spin, and is 48% I p, 25% Cu d, 22% Br p and 4% Cr d. Its inverse masses along x, y and z are 0.03, 0.08 and 0.45 per electron mass.
The conduction bottom lies at Z in the down spin, and is 54% Cu d, 24% I p and 18% Br p. Its inverse masses along x, y and z are 0.10, 0.18 and 0.66 per electron mass.
The net moment's size is 14.00 μB for the 28 atoms, with Cr 2.78 to 2.80, Cu 0.40, Br -0.04 to 0.08 and I 0.09 in the atoms' spheres.
The relaxation and the bands in r²SCAN+rVV10 took 10665 s on 16 CPU cores (AMD EPYC).
The bands nearest the valence top, in eV from it, for the up spin:
Γ: -0.89 -0.84 -0.75 -0.72 -0.70 -0.64 -0.26 -0.09 1.20 1.30 1.41 1.44 1.46 1.59 1.60 1.65
X: -0.92 -0.82 -0.79 -0.76 -0.67 -0.66 -0.34 -0.06 1.19 1.33 1.42 1.43 1.47 1.54 1.56 1.64
Y: -0.93 -0.88 -0.84 -0.72 -0.67 -0.67 -0.30 -0.09 1.23 1.26 1.36 1.38 1.49 1.52 1.59 1.64
Z: -0.82 -0.81 -0.75 -0.75 -0.71 -0.68 -0.38 -0.01 1.29 1.32 1.38 1.40 1.43 1.51 1.62 1.71
R: -0.95 -0.91 -0.79 -0.74 -0.69 -0.66 -0.32 -0.02 1.25 1.26 1.32 1.39 1.43 1.50 1.58 1.75
T: -0.92 -0.87 -0.78 -0.75 -0.70 -0.66 -0.42 -0.01 1.24 1.27 1.38 1.42 1.42 1.53 1.57 1.75
U: -0.95 -0.88 -0.77 -0.75 -0.72 -0.66 -0.34 -0.02 1.31 1.34 1.35 1.40 1.43 1.49 1.60 1.78
V: -0.90 -0.89 -0.75 -0.72 -0.71 -0.63 -0.33 -0.06 1.17 1.26 1.34 1.40 1.43 1.52 1.62 1.65
0.5 of the way from Γ to X: -0.91 -0.83 -0.80 -0.74 -0.69 -0.63 -0.30 -0.08 1.20 1.32 1.41 1.44 1.47 1.57 1.59 1.64
0.5 of the way from Y to Γ: -0.89 -0.86 -0.84 -0.74 -0.68 -0.64 -0.27 -0.09 1.21 1.28 1.39 1.43 1.48 1.54 1.60 1.66
0.5 of the way from Γ to Z: -0.88 -0.83 -0.75 -0.74 -0.71 -0.66 -0.33 -0.04 1.24 1.33 1.40 1.42 1.44 1.50 1.64 1.69
0.5 of the way from R to Γ: -0.93 -0.87 -0.85 -0.74 -0.68 -0.62 -0.33 -0.04 1.26 1.30 1.32 1.42 1.43 1.52 1.57 1.73
0.5 of the way from Γ to T: -0.90 -0.84 -0.83 -0.73 -0.70 -0.65 -0.36 -0.02 1.27 1.30 1.34 1.41 1.45 1.49 1.61 1.72
0.5 of the way from U to Γ: -0.92 -0.84 -0.80 -0.75 -0.70 -0.64 -0.31 -0.05 1.25 1.33 1.40 1.41 1.44 1.51 1.62 1.72
0.5 of the way from Γ to V: -0.88 -0.86 -0.84 -0.71 -0.68 -0.63 -0.32 -0.08 1.20 1.27 1.38 1.42 1.44 1.57 1.60 1.62
The bands nearest the valence top, in eV from it, for the down spin:
Γ: -1.02 -0.87 -0.85 -0.84 -0.83 -0.72 -0.68 -0.66 0.57 0.72 2.22 2.25 2.46 2.52 2.54 2.55
X: -1.05 -0.95 -0.84 -0.81 -0.78 -0.73 -0.68 -0.66 0.56 0.70 2.19 2.28 2.48 2.51 2.51 2.58
Y: -1.16 -1.06 -1.05 -0.94 -0.86 -0.82 -0.79 -0.58 0.52 0.76 2.28 2.35 2.40 2.54 2.56 2.56
Z: -1.07 -1.02 -0.97 -0.82 -0.80 -0.77 -0.65 -0.64 0.45 0.80 2.25 2.32 2.46 2.51 2.59 2.60
R: -1.10 -1.08 -0.93 -0.90 -0.87 -0.82 -0.74 -0.69 0.51 0.78 2.21 2.28 2.47 2.49 2.53 2.59
T: -1.09 -1.08 -0.96 -0.89 -0.84 -0.80 -0.72 -0.56 0.48 0.74 2.25 2.29 2.42 2.53 2.55 2.57
U: -1.15 -1.05 -0.99 -0.81 -0.77 -0.76 -0.72 -0.66 0.47 0.83 2.20 2.37 2.45 2.50 2.54 2.57
V: -1.12 -1.05 -0.93 -0.92 -0.85 -0.82 -0.79 -0.65 0.49 0.75 2.25 2.41 2.44 2.51 2.55 2.56
0.5 of the way from Γ to X: -1.05 -0.91 -0.85 -0.82 -0.79 -0.75 -0.72 -0.63 0.56 0.71 2.22 2.26 2.46 2.50 2.55 2.55
0.5 of the way from Y to Γ: -1.10 -1.03 -0.89 -0.85 -0.85 -0.82 -0.75 -0.62 0.54 0.75 2.26 2.28 2.47 2.51 2.55 2.58
0.5 of the way from Γ to Z: -1.09 -0.95 -0.88 -0.85 -0.79 -0.77 -0.68 -0.64 0.50 0.77 2.25 2.27 2.48 2.50 2.56 2.57
0.5 of the way from R to Γ: -1.13 -1.06 -0.89 -0.86 -0.85 -0.83 -0.75 -0.68 0.48 0.80 2.24 2.34 2.45 2.51 2.53 2.57
0.5 of the way from Γ to T: -1.07 -1.06 -0.90 -0.87 -0.83 -0.80 -0.72 -0.64 0.46 0.79 2.27 2.33 2.45 2.53 2.55 2.56
0.5 of the way from U to Γ: -1.04 -0.99 -0.93 -0.83 -0.80 -0.79 -0.71 -0.64 0.51 0.79 2.23 2.29 2.46 2.53 2.55 2.56
0.5 of the way from Γ to V: -1.12 -0.96 -0.91 -0.86 -0.84 -0.77 -0.73 -0.65 0.53 0.74 2.25 2.30 2.45 2.49 2.56 2.58
The density of states per eV and atom, smeared by 0.1 eV, against the energy in eV from the valence top. An orbital's share counts only what lies in the atoms' spheres. Energies with no states are left out. Columns: total, Cr d, Cu s, Cu d, Zn s, Zn d, Br p, I p, up, down.
-7.0: 0.21 0.00 0.00 0.00 0.00 0.19 0.01 0.00 0.12 0.10
-6.8: 2.01 0.00 0.00 0.00 0.00 1.80 0.08 0.00 1.01 0.99
-6.6: 1.32 0.00 0.00 0.00 0.00 1.21 0.03 0.00 0.64 0.68
-6.4: 0.05 0.00 0.00 0.00 0.00 0.05 0.00 0.00 0.02 0.03
-5.8: 0.02 0.00 0.00 0.00 0.00 0.00 0.01 0.00 0.02 0.00
-5.6: 0.21 0.00 0.00 0.00 0.03 0.00 0.07 0.00 0.14 0.07
-5.4: 0.30 0.00 0.00 0.00 0.04 0.01 0.10 0.00 0.13 0.17
-5.2: 0.31 0.01 0.00 0.00 0.03 0.01 0.11 0.01 0.20 0.11
-5.0: 0.36 0.01 0.01 0.01 0.01 0.01 0.12 0.02 0.24 0.11
-4.8: 0.61 0.02 0.02 0.01 0.00 0.01 0.21 0.03 0.36 0.25
-4.6: 0.62 0.02 0.02 0.02 0.00 0.01 0.21 0.04 0.28 0.34
-4.4: 0.74 0.03 0.01 0.07 0.00 0.01 0.25 0.04 0.44 0.30
-4.2: 1.13 0.06 0.01 0.09 0.00 0.01 0.40 0.05 0.72 0.41
-4.0: 1.20 0.07 0.00 0.07 0.00 0.01 0.44 0.06 0.62 0.58
-3.8: 1.20 0.10 0.00 0.08 0.00 0.01 0.43 0.07 0.67 0.54
-3.6: 1.17 0.11 0.00 0.08 0.00 0.01 0.42 0.07 0.65 0.51
-3.4: 1.22 0.13 0.00 0.10 0.00 0.02 0.44 0.06 0.65 0.57
-3.2: 1.07 0.10 0.00 0.11 0.00 0.01 0.40 0.05 0.44 0.63
-3.0: 1.17 0.10 0.00 0.16 0.00 0.01 0.42 0.07 0.51 0.66
-2.8: 1.32 0.11 0.00 0.21 0.00 0.01 0.46 0.08 0.69 0.63
-2.6: 1.32 0.10 0.00 0.24 0.00 0.01 0.46 0.07 0.63 0.69
-2.4: 1.40 0.12 0.00 0.32 0.00 0.01 0.45 0.07 0.76 0.64
-2.2: 1.56 0.15 0.00 0.35 0.00 0.01 0.50 0.08 0.90 0.66
-2.0: 1.59 0.19 0.00 0.35 0.00 0.01 0.50 0.08 0.78 0.80
-1.8: 1.41 0.22 0.00 0.24 0.00 0.01 0.48 0.07 0.71 0.70
-1.6: 1.37 0.24 0.00 0.13 0.00 0.01 0.51 0.08 0.80 0.57
-1.4: 1.10 0.18 0.00 0.09 0.00 0.01 0.42 0.08 0.68 0.42
-1.2: 1.06 0.15 0.00 0.09 0.00 0.01 0.41 0.09 0.62 0.44
-1.0: 1.12 0.14 0.00 0.13 0.00 0.00 0.37 0.16 0.64 0.48
-0.8: 1.28 0.11 0.00 0.15 0.00 0.00 0.32 0.31 0.67 0.61
-0.6: 0.54 0.04 0.00 0.07 0.00 0.00 0.14 0.13 0.30 0.25
-0.4: 0.13 0.00 0.00 0.03 0.00 0.00 0.03 0.03 0.12 0.01
-0.2: 0.10 0.00 0.00 0.02 0.00 0.00 0.02 0.03 0.10 0.00
0.0: 0.13 0.00 0.00 0.02 0.00 0.00 0.02 0.04 0.13 0.00
0.2: 0.01 0.00 0.00 0.00 0.00 0.00 0.00 0.00 0.01 0.00
0.4: 0.08 0.00 0.00 0.04 0.00 0.00 0.01 0.02 0.00 0.08
0.6: 0.13 0.00 0.00 0.05 0.00 0.00 0.02 0.03 0.00 0.13
0.8: 0.13 0.00 0.00 0.05 0.00 0.00 0.02 0.03 0.00 0.13
1.0: 0.03 0.01 0.00 0.00 0.00 0.00 0.00 0.00 0.01 0.01
1.2: 0.28 0.17 0.00 0.00 0.00 0.00 0.05 0.01 0.28 0.00
1.4: 0.62 0.37 0.00 0.00 0.00 0.00 0.12 0.02 0.62 0.00
1.6: 0.41 0.24 0.00 0.00 0.00 0.00 0.08 0.03 0.41 0.00
1.8: 0.10 0.06 0.00 0.00 0.00 0.00 0.02 0.01 0.10 0.00
2.0: 0.01 0.01 0.00 0.00 0.00 0.00 0.00 0.00 0.00 0.01
2.2: 0.22 0.15 0.00 0.00 0.00 0.00 0.01 0.00 0.00 0.22
2.4: 0.43 0.30 0.00 0.00 0.00 0.00 0.02 0.00 0.00 0.43
2.6: 0.94 0.67 0.00 0.00 0.00 0.00 0.05 0.01 0.00 0.94
2.8: 1.00 0.71 0.00 0.00 0.00 0.00 0.08 0.01 0.00 1.00
3.0: 0.67 0.48 0.00 0.00 0.00 0.00 0.06 0.01 0.00 0.67
3.2: 0.28 0.19 0.00 0.00 0.00 0.00 0.02 0.01 0.00 0.28
3.4: 0.02 0.01 0.00 0.00 0.00 0.00 0.00 0.00 0.00 0.02
3.6: 0.01 0.00 0.00 0.00 0.00 0.00 0.00 0.00 0.01 0.00
3.8: 0.08 0.00 0.00 0.00 0.02 0.00 0.02 0.00 0.06 0.02
4.0: 0.21 0.01 0.01 0.00 0.05 0.00 0.04 0.00 0.14 0.08
4.2: 0.28 0.01 0.01 0.00 0.07 0.00 0.06 0.00 0.12 0.15
4.4: 0.12 0.01 0.01 0.00 0.03 0.00 0.03 0.00 0.03 0.10
4.6: 0.06 0.00 0.01 0.00 0.00 0.00 0.01 0.00 0.05 0.01
4.8: 0.21 0.00 0.04 0.00 0.01 0.00 0.02 0.01 0.16 0.05
5.0: 0.28 0.01 0.06 0.00 0.01 0.00 0.03 0.02 0.12 0.16
5.2: 0.15 0.00 0.03 0.00 0.00 0.00 0.02 0.01 0.03 0.11
5.4: 0.09 0.00 0.01 0.00 0.00 0.00 0.01 0.00 0.05 0.04
5.6: 0.25 0.00 0.00 0.00 0.00 0.00 0.02 0.00 0.21 0.04
5.8: 0.43 0.00 0.01 0.00 0.00 0.00 0.03 0.01 0.18 0.24
6.0: 0.37 0.00 0.00 0.00 0.00 0.00 0.03 0.00 0.22 0.15
6.2: 0.48 0.00 0.00 0.00 0.00 0.00 0.03 0.01 0.31 0.17
6.4: 0.48 0.01 0.00 0.00 0.00 0.00 0.03 0.00 0.27 0.21
6.6: 0.51 0.01 0.00 0.00 0.00 0.00 0.03 0.01 0.25 0.27
6.8: 0.53 0.01 0.00 0.00 0.00 0.00 0.03 0.01 0.26 0.27
7.0: 0.52 0.01 0.00 0.00 0.00 0.00 0.03 0.01 0.27 0.25

